# Inelastic neutron scattering: KRbTlP3O9, polymorph F1

The nominal charges in KRbTlP3O9 are K +1, Rb +1, Tl +1, P +5 and O -2.

The phonons here are calculated in the learned interatomic potential that was used for the structure search.

A neutron that creates a phonon loses that phonon's energy, so the scattering at each momentum transfer Q maps the spectrum. For one mode of angular frequency ω and eigenvector e, the strength is |Σ b·exp(−Q·U·Q/2)·(Q·e)/√m|²·(n + 1)·ħ/(2ω). Σ runs over the primitive cell's N atoms, b is the natural element's coherent scattering length in pymatgen's table, U the atom's mean square displacement, m its mass and n the mode's occupation. The dynamical matrix is taken at Q with the atoms' positions in its phases, so e already holds the phase factor through which the atoms interfere. S(Q, E) is the sum of the strengths in an energy bin, averaged over the directions of Q, and divided by N and by the bin's width. Modes under 0.1 THz are left out.

Polymorph F1 is an ensemble of orderings. This covers ordering F1-1250 (P1, 60 atoms), ordering F1-287 (P1, 60 atoms), ordering F1-2576 (P1, 60 atoms) and ordering F1-1 (P1, 60 atoms), which stand for 39%, 36%, 14% and 11% of its weight at 300 K, each for itself and for any uncalculated orderings that are assigned to it.

## Ordering F1-1250

The phonons are the learned potential's, from a supercell of 2940 atoms. In each of 40 shells of Q, 0.25 1/Å thick, 100 vectors were drawn at random. The table gives S(Q, E) in thousandths of fm² per meV and atom, averaged over ranges of Q in 1/Å. Empty rows are skipped. Below the optical modes the scattering comes from few of the vectors, and is the least sure. Warming fills the low modes, but its thermal factor also weakens every one-phonon line, so the warm spectrum can lie under the cold one at high energies.

| Energy (meV) | 20 K, Q 0 to 2 | 20 K, Q 2 to 4 | 20 K, Q 4 to 6 | 20 K, Q 6 to 8 | 20 K, Q 8 to 10 | 300 K, Q 2 to 10 |
| --- | --- | --- | --- | --- | --- | --- |
| 0.0 to 2.6 | 1.0 | 16.3 | 32.0 | 71.8 | 81.6 | 246.4 |
| 2.6 to 5.2 | 5.1 | 50.4 | 142.1 | 230.6 | 350.9 | 488.2 |
| 5.2 to 7.8 | 6.2 | 54.7 | 161.4 | 257.6 | 397.7 | 407.1 |
| 7.8 to 10.5 | 6.6 | 51.3 | 160.4 | 235.6 | 397.1 | 304.7 |
| 10.5 to 13.1 | 6.1 | 37.6 | 114.6 | 174.7 | 286.3 | 184.5 |
| 13.1 to 15.7 | 5.3 | 30.8 | 92.9 | 133.0 | 217.3 | 124.7 |
| 15.7 to 18.3 | 3.1 | 16.3 | 48.2 | 74.0 | 117.9 | 59.0 |
| 18.3 to 20.9 | 2.5 | 20.1 | 48.5 | 81.0 | 121.6 | 55.6 |
| 20.9 to 23.5 | 2.3 | 19.6 | 49.5 | 76.8 | 112.1 | 54.2 |
| 23.5 to 26.1 | 0.4 | 3.4 | 7.7 | 13.4 | 18.2 | 8.9 |
| 26.1 to 28.8 | 0.8 | 4.9 | 12.5 | 23.7 | 31.5 | 12.1 |
| 28.8 to 31.4 | 0.4 | 3.8 | 11.3 | 17.4 | 24.3 | 9.9 |
| 31.4 to 34.0 | 0.5 | 5.8 | 16.1 | 26.9 | 39.0 | 13.5 |
| 34.0 to 36.6 | 1.4 | 11.5 | 29.2 | 48.4 | 71.3 | 23.8 |
| 36.6 to 39.2 | 0.2 | 1.5 | 4.3 | 7.8 | 13.4 | 3.8 |
| 39.2 to 41.8 | 2.0 | 10.7 | 26.3 | 44.9 | 62.3 | 19.6 |
| 41.8 to 44.4 | 1.5 | 8.8 | 22.0 | 37.7 | 54.5 | 17.2 |
| 44.4 to 47.1 | 0.7 | 5.3 | 14.6 | 24.1 | 42.7 | 11.8 |
| 47.1 to 49.7 | 0.5 | 4.0 | 11.3 | 15.3 | 26.0 | 8.2 |
| 49.7 to 52.3 | 0.5 | 3.5 | 11.2 | 18.4 | 27.9 | 8.7 |
| 52.3 to 54.9 | 0.8 | 3.7 | 12.6 | 17.7 | 27.8 | 8.6 |
| 54.9 to 57.5 | 0.4 | 1.7 | 4.0 | 7.6 | 10.8 | 3.1 |
| 57.5 to 60.1 | 0.0 | 0.7 | 1.8 | 3.4 | 5.2 | 1.4 |
| 60.1 to 62.7 | 0.6 | 6.0 | 18.1 | 27.1 | 44.4 | 12.0 |
| 62.7 to 65.4 | 0.3 | 2.3 | 7.8 | 12.0 | 19.2 | 5.2 |
| 65.4 to 68.0 | 0.2 | 1.3 | 4.0 | 6.7 | 12.0 | 3.1 |
| 68.0 to 70.6 | 0.5 | 2.7 | 9.9 | 16.4 | 24.2 | 7.1 |
| 70.6 to 73.2 | 0.6 | 2.8 | 10.4 | 15.3 | 23.5 | 7.1 |
| 73.2 to 75.8 | 0.9 | 4.2 | 15.7 | 23.5 | 37.0 | 10.8 |
| 81.0 to 83.7 | 0.5 | 1.5 | 5.6 | 9.8 | 14.7 | 4.1 |
| 83.7 to 86.3 | 0.2 | 0.9 | 2.8 | 3.8 | 5.0 | 1.7 |
| 86.3 to 88.9 | 0.1 | 0.6 | 2.0 | 3.1 | 4.4 | 1.4 |
| 88.9 to 91.5 | 0.1 | 0.7 | 1.7 | 3.2 | 4.8 | 1.3 |
| 91.5 to 94.1 | 0.1 | 0.7 | 1.7 | 3.1 | 5.4 | 1.4 |
| 94.1 to 96.7 | 0.1 | 0.6 | 1.7 | 3.0 | 4.2 | 1.3 |
| 96.7 to 99.3 | 0.1 | 0.9 | 2.2 | 4.0 | 4.5 | 1.6 |
| 99.3 to 102.0 | 0.2 | 1.1 | 2.2 | 5.7 | 7.7 | 2.2 |
| 102.0 to 104.6 | 0.0 | 0.0 | 0.0 | 0.0 | 0.0 | 0.0 |
| 109.8 to 112.4 | 0.1 | 1.0 | 2.1 | 5.0 | 5.9 | 2.0 |
| 112.4 to 115.0 | 0.1 | 0.9 | 1.5 | 3.5 | 4.9 | 1.5 |
| 115.0 to 117.6 | 0.1 | 0.9 | 1.6 | 3.4 | 4.2 | 1.5 |
| 117.6 to 120.3 | 0.1 | 1.0 | 1.9 | 3.7 | 4.6 | 1.6 |
| 120.3 to 122.9 | 0.2 | 1.1 | 2.2 | 5.1 | 7.3 | 2.2 |
| 122.9 to 125.5 | 0.2 | 1.6 | 2.7 | 6.0 | 8.3 | 2.6 |
| 125.5 to 128.1 | 0.5 | 1.8 | 4.4 | 9.1 | 11.1 | 3.7 |
| 128.1 to 130.7 | 0.3 | 0.5 | 1.4 | 3.1 | 4.4 | 1.2 |
| 133.3 to 135.9 | 0.1 | 0.9 | 2.0 | 3.8 | 4.6 | 1.4 |
| 135.9 to 138.6 | 0.4 | 2.4 | 4.3 | 9.8 | 12.1 | 3.5 |
| 138.6 to 141.2 | 0.3 | 1.7 | 3.0 | 7.1 | 8.8 | 2.6 |
| 141.2 to 143.8 | 0.4 | 2.0 | 3.7 | 9.7 | 11.2 | 3.3 |
| 143.8 to 146.4 | 0.0 | 0.0 | 0.0 | 0.0 | 0.0 | 0.0 |
| 154.2 to 156.9 | 0.1 | 1.3 | 1.5 | 4.5 | 5.0 | 1.6 |
| 156.9 to 159.5 | 0.2 | 3.7 | 4.5 | 13.3 | 13.7 | 4.5 |
| 159.5 to 162.1 | 0.1 | 1.3 | 1.5 | 4.9 | 4.6 | 1.6 |
| 162.1 to 164.7 | 0.0 | 0.5 | 0.6 | 2.0 | 2.0 | 0.6 |
| 164.7 to 167.3 | 0.0 | 0.1 | 0.1 | 0.2 | 0.3 | 0.1 |

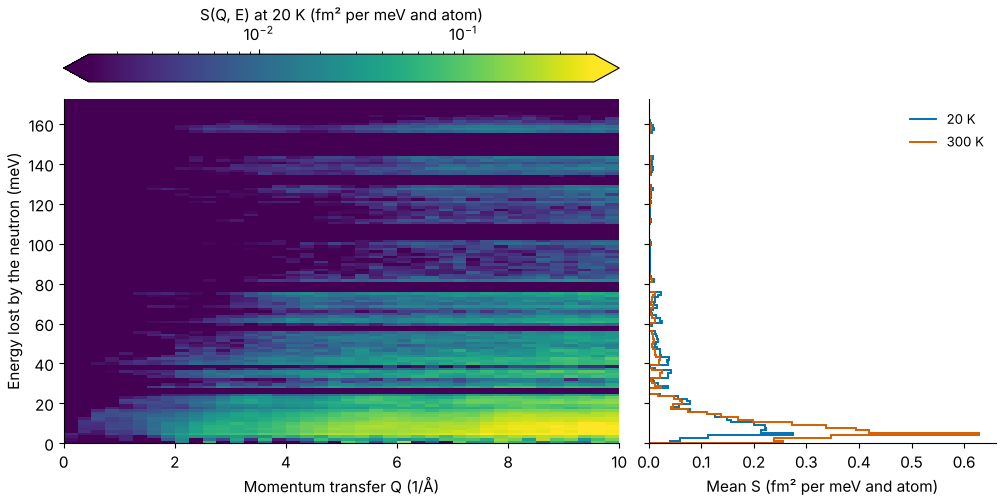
The coherent one-phonon scattering by a powder of ordering F1-1250 at 20 K (left, on a logarithmic scale), and its mean over Q from 2 to 10 1/Å at two temperatures (right). The speckle comes from sampling 100 vectors in each shell of Q.

These are the peaks of the mean spectrum at 20 K. A peak is a bin, 1.31 meV wide, that stands over three combined standard errors above the dip between it and any higher one. The search starts after the first bin that lies wholly above 0.1 THz, and at most the ten highest are listed.

| Energy (meV) | THz | S (fm² per meV and atom) | Standard error of S over ten batches of directions |
| --- | --- | --- | --- |
| 4.6 | 1.11 | 0.2740 | ±0.0033 |
| 20.3 | 4.90 | 0.0787 | ±0.0014 |
| 28.1 | 6.80 | 0.0363 | ±0.0013 |
| 35.9 | 8.69 | 0.0431 | ±0.0018 |
| 42.5 | 10.27 | 0.0379 | ±0.0012 |
| 51.6 | 12.49 | 0.0173 | ±0.0010 |
| 60.8 | 14.70 | 0.0259 | ±0.0006 |
| 68.6 | 16.59 | 0.0169 | ±0.0008 |
| 75.2 | 18.17 | 0.0228 | ±0.0008 |
| 81.7 | 19.75 | 0.0110 | ±0.0006 |

## Ordering F1-287

The phonons are the learned potential's, from a supercell of 2940 atoms. In each of 40 shells of Q, 0.25 1/Å thick, 100 vectors were drawn at random. The table gives S(Q, E) in thousandths of fm² per meV and atom, averaged over ranges of Q in 1/Å. Empty rows are skipped. Below the optical modes the scattering comes from few of the vectors, and is the least sure. Warming fills the low modes, but its thermal factor also weakens every one-phonon line, so the warm spectrum can lie under the cold one at high energies.

| Energy (meV) | 20 K, Q 0 to 2 | 20 K, Q 2 to 4 | 20 K, Q 4 to 6 | 20 K, Q 6 to 8 | 20 K, Q 8 to 10 | 300 K, Q 2 to 10 |
| --- | --- | --- | --- | --- | --- | --- |
| 0.0 to 2.6 | 0.9 | 12.7 | 30.1 | 67.7 | 91.5 | 231.0 |
| 2.6 to 5.2 | 4.9 | 48.6 | 139.8 | 229.9 | 340.9 | 499.2 |
| 5.2 to 7.8 | 6.1 | 54.1 | 162.2 | 255.3 | 395.9 | 419.1 |
| 7.8 to 10.4 | 6.2 | 48.7 | 148.6 | 218.6 | 373.8 | 299.3 |
| 10.4 to 13.0 | 6.5 | 40.8 | 125.6 | 190.7 | 319.1 | 210.7 |
| 13.0 to 15.6 | 5.5 | 31.4 | 94.7 | 137.8 | 224.9 | 132.3 |
| 15.6 to 18.2 | 3.0 | 16.4 | 48.3 | 73.7 | 114.5 | 60.6 |
| 18.2 to 20.9 | 2.6 | 20.2 | 48.6 | 81.5 | 120.8 | 57.9 |
| 20.9 to 23.5 | 2.0 | 17.3 | 42.8 | 67.6 | 99.8 | 49.1 |
| 23.5 to 26.1 | 0.7 | 6.1 | 14.8 | 23.0 | 33.6 | 16.8 |
| 26.1 to 28.7 | 0.7 | 4.4 | 11.5 | 20.7 | 28.4 | 11.2 |
| 28.7 to 31.3 | 0.4 | 4.1 | 12.1 | 20.8 | 27.9 | 11.6 |
| 31.3 to 33.9 | 0.5 | 5.2 | 14.8 | 24.8 | 34.4 | 12.6 |
| 33.9 to 36.5 | 1.4 | 11.8 | 29.6 | 48.4 | 72.0 | 24.9 |
| 36.5 to 39.1 | 0.2 | 1.7 | 5.0 | 9.2 | 16.6 | 4.7 |
| 39.1 to 41.7 | 2.0 | 10.5 | 25.3 | 43.6 | 61.6 | 19.8 |
| 41.7 to 44.3 | 1.6 | 9.1 | 23.3 | 39.6 | 56.6 | 18.6 |
| 44.3 to 46.9 | 0.7 | 5.2 | 14.7 | 24.1 | 41.2 | 12.1 |
| 46.9 to 49.5 | 0.4 | 4.1 | 11.3 | 15.4 | 27.6 | 8.7 |
| 49.5 to 52.1 | 0.5 | 3.6 | 11.0 | 17.7 | 26.8 | 8.8 |
| 52.1 to 54.7 | 0.8 | 3.7 | 12.9 | 18.8 | 29.4 | 9.3 |
| 54.7 to 57.3 | 0.4 | 2.0 | 4.9 | 9.0 | 12.7 | 3.9 |
| 57.3 to 59.9 | 0.0 | 0.4 | 1.2 | 2.4 | 3.7 | 1.0 |
| 59.9 to 62.6 | 0.6 | 6.0 | 17.5 | 26.4 | 43.8 | 12.2 |
| 62.6 to 65.2 | 0.3 | 2.6 | 8.6 | 13.4 | 20.7 | 5.9 |
| 65.2 to 67.8 | 0.2 | 1.1 | 3.3 | 5.7 | 9.6 | 2.7 |
| 67.8 to 70.4 | 0.6 | 2.8 | 10.8 | 17.1 | 27.3 | 8.0 |
| 70.4 to 73.0 | 0.6 | 2.8 | 10.0 | 15.0 | 22.0 | 7.0 |
| 73.0 to 75.6 | 0.9 | 4.4 | 16.6 | 25.2 | 39.8 | 12.0 |
| 80.8 to 83.4 | 0.4 | 1.4 | 5.3 | 9.2 | 14.3 | 4.0 |
| 83.4 to 86.0 | 0.2 | 1.0 | 3.0 | 4.3 | 5.1 | 1.9 |
| 86.0 to 88.6 | 0.1 | 0.6 | 1.9 | 2.7 | 4.2 | 1.3 |
| 88.6 to 91.2 | 0.1 | 0.7 | 1.9 | 3.3 | 5.1 | 1.5 |
| 91.2 to 93.8 | 0.1 | 0.7 | 1.4 | 3.1 | 5.0 | 1.4 |
| 93.8 to 96.4 | 0.1 | 0.6 | 1.9 | 3.0 | 4.6 | 1.4 |
| 96.4 to 99.0 | 0.1 | 0.9 | 2.3 | 4.3 | 4.4 | 1.7 |
| 99.0 to 101.6 | 0.2 | 1.2 | 2.3 | 5.9 | 8.2 | 2.4 |
| 101.6 to 104.3 | 0.0 | 0.0 | 0.1 | 0.2 | 0.1 | 0.0 |
| 109.5 to 112.1 | 0.1 | 0.9 | 2.0 | 4.4 | 5.3 | 1.8 |
| 112.1 to 114.7 | 0.1 | 0.8 | 1.5 | 3.5 | 4.9 | 1.5 |
| 114.7 to 117.3 | 0.1 | 1.0 | 1.5 | 3.6 | 4.3 | 1.5 |
| 117.3 to 119.9 | 0.1 | 0.9 | 1.8 | 3.8 | 4.4 | 1.6 |
| 119.9 to 122.5 | 0.1 | 1.2 | 2.3 | 5.0 | 7.1 | 2.3 |
| 122.5 to 125.1 | 0.2 | 1.5 | 2.7 | 5.9 | 8.4 | 2.7 |
| 125.1 to 127.7 | 0.4 | 1.6 | 3.8 | 7.7 | 9.7 | 3.3 |
| 127.7 to 130.3 | 0.4 | 0.9 | 2.3 | 5.4 | 6.8 | 2.1 |
| 132.9 to 135.5 | 0.1 | 0.5 | 1.2 | 2.4 | 2.9 | 0.9 |
| 135.5 to 138.1 | 0.4 | 2.5 | 4.5 | 9.8 | 11.8 | 3.7 |
| 138.1 to 140.7 | 0.3 | 1.9 | 3.2 | 7.6 | 10.1 | 3.0 |
| 140.7 to 143.3 | 0.4 | 1.9 | 3.5 | 9.5 | 10.5 | 3.3 |
| 143.3 to 146.0 | 0.0 | 0.2 | 0.5 | 1.3 | 1.7 | 0.5 |
| 153.8 to 156.4 | 0.0 | 0.6 | 0.8 | 2.1 | 2.5 | 0.8 |
| 156.4 to 159.0 | 0.3 | 3.9 | 4.8 | 14.5 | 15.0 | 5.0 |
| 159.0 to 161.6 | 0.1 | 1.6 | 1.8 | 5.7 | 5.4 | 1.9 |
| 161.6 to 164.2 | 0.1 | 0.6 | 0.7 | 2.3 | 2.4 | 0.8 |
| 164.2 to 166.8 | 0.0 | 0.2 | 0.2 | 0.5 | 0.6 | 0.2 |

These are the peaks of the mean spectrum at 20 K. A peak is a bin, 1.30 meV wide, that stands over three combined standard errors above the dip between it and any higher one. The search starts after the first bin that lies wholly above 0.1 THz, and at most the ten highest are listed.

| Energy (meV) | THz | S (fm² per meV and atom) | Standard error of S over ten batches of directions |
| --- | --- | --- | --- |
| 4.6 | 1.10 | 0.2753 | ±0.0054 |
| 7.2 | 1.73 | 0.2332 | ±0.0025 |
| 20.2 | 4.88 | 0.0762 | ±0.0012 |
| 28.0 | 6.77 | 0.0326 | ±0.0011 |
| 35.8 | 8.67 | 0.0424 | ±0.0019 |
| 39.7 | 9.61 | 0.0382 | ±0.0010 |
| 42.4 | 10.24 | 0.0410 | ±0.0012 |
| 60.6 | 14.65 | 0.0236 | ±0.0005 |
| 68.4 | 16.54 | 0.0197 | ±0.0009 |
| 74.9 | 18.12 | 0.0273 | ±0.0009 |

## Ordering F1-2576

The phonons are the learned potential's, from a supercell of 2940 atoms. In each of 40 shells of Q, 0.25 1/Å thick, 100 vectors were drawn at random. The table gives S(Q, E) in thousandths of fm² per meV and atom, averaged over ranges of Q in 1/Å. Empty rows are skipped. Below the optical modes the scattering comes from few of the vectors, and is the least sure. Warming fills the low modes, but its thermal factor also weakens every one-phonon line, so the warm spectrum can lie under the cold one at high energies.

| Energy (meV) | 20 K, Q 0 to 2 | 20 K, Q 2 to 4 | 20 K, Q 4 to 6 | 20 K, Q 6 to 8 | 20 K, Q 8 to 10 | 300 K, Q 2 to 10 |
| --- | --- | --- | --- | --- | --- | --- |
| 0.0 to 2.6 | 0.9 | 12.1 | 35.1 | 96.9 | 88.7 | 273.8 |
| 2.6 to 5.2 | 5.0 | 47.8 | 137.3 | 226.1 | 336.0 | 476.3 |
| 5.2 to 7.8 | 6.2 | 55.9 | 161.1 | 262.9 | 403.0 | 417.9 |
| 7.8 to 10.4 | 6.5 | 50.0 | 156.9 | 224.4 | 375.6 | 298.6 |
| 10.4 to 13.0 | 6.2 | 39.5 | 121.6 | 182.9 | 299.4 | 196.7 |
| 13.0 to 15.6 | 5.5 | 30.1 | 92.4 | 135.6 | 223.7 | 126.6 |
| 15.6 to 18.2 | 3.2 | 17.4 | 50.6 | 77.0 | 122.5 | 62.7 |
| 18.2 to 20.8 | 2.4 | 18.8 | 44.6 | 77.0 | 114.6 | 52.7 |
| 20.8 to 23.4 | 2.4 | 21.1 | 53.2 | 81.7 | 120.4 | 58.7 |
| 23.4 to 26.0 | 0.4 | 3.5 | 7.9 | 12.7 | 19.0 | 9.2 |
| 26.0 to 28.7 | 0.7 | 4.0 | 10.6 | 18.3 | 25.5 | 9.9 |
| 28.7 to 31.3 | 0.5 | 4.5 | 13.4 | 23.3 | 31.8 | 12.7 |
| 31.3 to 33.9 | 0.5 | 5.5 | 14.5 | 25.3 | 35.0 | 12.4 |
| 33.9 to 36.5 | 1.3 | 11.5 | 29.3 | 47.4 | 71.1 | 23.9 |
| 36.5 to 39.1 | 0.3 | 1.7 | 5.4 | 8.6 | 16.2 | 4.6 |
| 39.1 to 41.7 | 2.0 | 10.6 | 25.0 | 43.9 | 61.2 | 19.3 |
| 41.7 to 44.3 | 1.6 | 8.9 | 23.1 | 40.0 | 56.9 | 18.1 |
| 44.3 to 46.9 | 0.7 | 5.2 | 15.0 | 24.0 | 40.6 | 11.9 |
| 46.9 to 49.5 | 0.4 | 4.2 | 10.9 | 15.5 | 26.7 | 8.4 |
| 49.5 to 52.1 | 0.5 | 3.6 | 11.6 | 17.1 | 27.9 | 8.7 |
| 52.1 to 54.7 | 0.9 | 3.9 | 13.4 | 19.4 | 30.3 | 9.4 |
| 54.7 to 57.3 | 0.4 | 1.7 | 4.3 | 8.3 | 11.8 | 3.4 |
| 57.3 to 59.9 | 0.0 | 0.4 | 1.1 | 2.3 | 3.7 | 1.0 |
| 59.9 to 62.5 | 0.6 | 6.0 | 17.2 | 26.4 | 43.6 | 11.9 |
| 62.5 to 65.1 | 0.3 | 2.5 | 8.8 | 13.5 | 20.3 | 5.7 |
| 65.1 to 67.7 | 0.1 | 1.0 | 3.2 | 5.9 | 9.4 | 2.5 |
| 67.7 to 70.3 | 0.6 | 2.9 | 10.6 | 16.4 | 27.9 | 7.7 |
| 70.3 to 72.9 | 0.6 | 2.6 | 10.1 | 14.7 | 20.5 | 6.7 |
| 72.9 to 75.5 | 0.9 | 4.6 | 16.8 | 25.9 | 40.8 | 11.9 |
| 80.7 to 83.4 | 0.4 | 1.4 | 5.4 | 8.8 | 14.1 | 3.8 |
| 83.4 to 86.0 | 0.2 | 1.0 | 2.7 | 4.3 | 4.8 | 1.8 |
| 86.0 to 88.6 | 0.2 | 0.7 | 2.3 | 3.0 | 4.4 | 1.4 |
| 88.6 to 91.2 | 0.1 | 0.6 | 1.7 | 2.9 | 5.2 | 1.4 |
| 91.2 to 93.8 | 0.1 | 0.7 | 1.4 | 3.5 | 5.4 | 1.4 |
| 93.8 to 96.4 | 0.1 | 0.7 | 1.9 | 3.0 | 3.9 | 1.3 |
| 96.4 to 99.0 | 0.1 | 0.9 | 2.1 | 4.0 | 4.7 | 1.6 |
| 99.0 to 101.6 | 0.2 | 1.2 | 2.4 | 6.2 | 8.1 | 2.4 |
| 101.6 to 104.2 | 0.0 | 0.0 | 0.0 | 0.1 | 0.2 | 0.0 |
| 109.4 to 112.0 | 0.1 | 0.9 | 1.9 | 3.8 | 4.9 | 1.6 |
| 112.0 to 114.6 | 0.1 | 0.9 | 1.5 | 3.9 | 5.2 | 1.6 |
| 114.6 to 117.2 | 0.1 | 0.9 | 1.6 | 3.5 | 4.2 | 1.5 |
| 117.2 to 119.8 | 0.1 | 0.9 | 1.7 | 3.6 | 4.6 | 1.6 |
| 119.8 to 122.4 | 0.2 | 1.3 | 2.6 | 5.3 | 7.5 | 2.4 |
| 122.4 to 125.0 | 0.2 | 1.5 | 2.5 | 5.9 | 8.2 | 2.6 |
| 125.0 to 127.6 | 0.4 | 1.7 | 3.9 | 7.9 | 9.8 | 3.3 |
| 127.6 to 130.2 | 0.4 | 0.8 | 2.2 | 5.3 | 6.5 | 2.0 |
| 132.8 to 135.4 | 0.1 | 0.5 | 1.0 | 2.1 | 2.6 | 0.8 |
| 135.4 to 138.0 | 0.4 | 2.5 | 4.6 | 9.7 | 11.7 | 3.6 |
| 138.0 to 140.7 | 0.3 | 1.9 | 3.3 | 8.0 | 10.4 | 3.0 |
| 140.7 to 143.3 | 0.4 | 1.9 | 3.4 | 9.2 | 9.9 | 3.1 |
| 143.3 to 145.9 | 0.1 | 0.3 | 0.7 | 1.6 | 2.2 | 0.6 |
| 153.7 to 156.3 | 0.0 | 0.6 | 0.7 | 2.1 | 2.5 | 0.7 |
| 156.3 to 158.9 | 0.3 | 3.8 | 4.7 | 14.0 | 14.2 | 4.7 |
| 158.9 to 161.5 | 0.1 | 1.7 | 1.9 | 6.1 | 6.3 | 2.1 |
| 161.5 to 164.1 | 0.1 | 0.6 | 0.8 | 2.1 | 2.3 | 0.7 |
| 164.1 to 166.7 | 0.0 | 0.2 | 0.2 | 0.6 | 0.5 | 0.2 |

These are the peaks of the mean spectrum at 20 K. A peak is a bin, 1.30 meV wide, that stands over three combined standard errors above the dip between it and any higher one. The search starts after the first bin that lies wholly above 0.1 THz, and at most the ten highest are listed.

| Energy (meV) | THz | S (fm² per meV and atom) | Standard error of S over ten batches of directions |
| --- | --- | --- | --- |
| 4.6 | 1.10 | 0.2652 | ±0.0037 |
| 7.2 | 1.73 | 0.2293 | ±0.0026 |
| 20.2 | 4.88 | 0.0761 | ±0.0012 |
| 28.0 | 6.77 | 0.0292 | ±0.0011 |
| 35.8 | 8.66 | 0.0403 | ±0.0016 |
| 42.3 | 10.23 | 0.0404 | ±0.0009 |
| 51.4 | 12.44 | 0.0172 | ±0.0007 |
| 60.6 | 14.64 | 0.0238 | ±0.0004 |
| 68.4 | 16.53 | 0.0188 | ±0.0009 |
| 74.9 | 18.11 | 0.0272 | ±0.0009 |

## Ordering F1-1

The phonons are the learned potential's, from a supercell of 2940 atoms. In each of 40 shells of Q, 0.25 1/Å thick, 100 vectors were drawn at random. The table gives S(Q, E) in thousandths of fm² per meV and atom, averaged over ranges of Q in 1/Å. Empty rows are skipped. Below the optical modes the scattering comes from few of the vectors, and is the least sure. Warming fills the low modes, but its thermal factor also weakens every one-phonon line, so the warm spectrum can lie under the cold one at high energies.

| Energy (meV) | 20 K, Q 0 to 2 | 20 K, Q 2 to 4 | 20 K, Q 4 to 6 | 20 K, Q 6 to 8 | 20 K, Q 8 to 10 | 300 K, Q 2 to 10 |
| --- | --- | --- | --- | --- | --- | --- |
| 0.0 to 2.6 | 1.0 | 21.2 | 27.2 | 60.7 | 98.2 | 225.1 |
| 2.6 to 5.2 | 5.3 | 51.9 | 148.9 | 242.9 | 363.5 | 495.6 |
| 5.2 to 7.8 | 5.6 | 49.7 | 147.0 | 231.3 | 361.1 | 362.4 |
| 7.8 to 10.5 | 6.9 | 54.5 | 161.7 | 243.4 | 405.0 | 307.5 |
| 10.5 to 13.1 | 5.8 | 36.4 | 116.4 | 172.7 | 288.1 | 182.4 |
| 13.1 to 15.7 | 5.6 | 30.7 | 93.3 | 136.1 | 219.3 | 124.7 |
| 15.7 to 18.3 | 2.7 | 15.0 | 43.3 | 64.7 | 103.7 | 51.9 |
| 18.3 to 20.9 | 2.8 | 22.2 | 53.4 | 90.8 | 135.6 | 61.0 |
| 20.9 to 23.5 | 2.2 | 18.7 | 47.1 | 72.5 | 107.2 | 50.6 |
| 23.5 to 26.2 | 0.5 | 4.0 | 9.9 | 16.4 | 21.7 | 10.7 |
| 26.2 to 28.8 | 0.8 | 5.1 | 13.8 | 24.8 | 33.3 | 12.7 |
| 28.8 to 31.4 | 0.3 | 3.5 | 10.1 | 15.9 | 23.0 | 9.0 |
| 31.4 to 34.0 | 0.5 | 5.4 | 15.2 | 25.3 | 34.7 | 12.3 |
| 34.0 to 36.6 | 1.4 | 11.7 | 29.7 | 48.9 | 73.6 | 23.9 |
| 36.6 to 39.2 | 0.2 | 1.3 | 4.1 | 7.6 | 11.7 | 3.5 |
| 39.2 to 41.8 | 2.1 | 10.9 | 26.6 | 45.5 | 63.9 | 19.6 |
| 41.8 to 44.5 | 1.5 | 8.8 | 22.1 | 37.5 | 55.4 | 17.0 |
| 44.5 to 47.1 | 0.7 | 5.3 | 15.3 | 24.2 | 39.8 | 11.5 |
| 47.1 to 49.7 | 0.5 | 3.9 | 10.8 | 15.5 | 27.1 | 8.1 |
| 49.7 to 52.3 | 0.5 | 3.6 | 11.5 | 17.8 | 28.4 | 8.6 |
| 52.3 to 54.9 | 0.8 | 3.7 | 12.1 | 18.2 | 27.3 | 8.3 |
| 54.9 to 57.5 | 0.4 | 1.7 | 4.0 | 7.4 | 10.5 | 3.0 |
| 57.5 to 60.2 | 0.0 | 0.7 | 1.9 | 3.3 | 5.5 | 1.5 |
| 60.2 to 62.8 | 0.6 | 6.0 | 18.0 | 27.3 | 44.4 | 11.8 |
| 62.8 to 65.4 | 0.3 | 2.4 | 7.9 | 11.9 | 19.1 | 5.1 |
| 65.4 to 68.0 | 0.2 | 1.3 | 4.2 | 6.9 | 12.0 | 3.2 |
| 68.0 to 70.6 | 0.5 | 2.5 | 9.7 | 16.1 | 23.5 | 6.8 |
| 70.6 to 73.2 | 0.6 | 2.9 | 10.7 | 16.3 | 24.6 | 7.3 |
| 73.2 to 75.8 | 0.9 | 4.1 | 15.4 | 22.7 | 36.4 | 10.4 |
| 81.1 to 83.7 | 0.5 | 1.5 | 5.5 | 9.8 | 14.3 | 4.0 |
| 83.7 to 86.3 | 0.2 | 0.9 | 2.9 | 3.7 | 5.4 | 1.7 |
| 86.3 to 88.9 | 0.2 | 0.7 | 2.0 | 3.2 | 4.6 | 1.4 |
| 88.9 to 91.5 | 0.1 | 0.6 | 1.7 | 3.2 | 4.8 | 1.3 |
| 91.5 to 94.2 | 0.1 | 0.8 | 1.7 | 2.9 | 5.3 | 1.4 |
| 94.2 to 96.8 | 0.1 | 0.6 | 1.8 | 3.1 | 4.0 | 1.3 |
| 96.8 to 99.4 | 0.1 | 0.9 | 2.1 | 4.1 | 4.9 | 1.6 |
| 99.4 to 102.0 | 0.2 | 1.1 | 2.2 | 5.5 | 7.4 | 2.2 |
| 102.0 to 104.6 | 0.0 | 0.0 | 0.0 | 0.1 | 0.0 | 0.0 |
| 109.9 to 112.5 | 0.1 | 1.0 | 2.0 | 4.9 | 5.6 | 1.9 |
| 112.5 to 115.1 | 0.1 | 0.9 | 1.5 | 3.6 | 5.0 | 1.5 |
| 115.1 to 117.7 | 0.1 | 0.9 | 1.6 | 3.3 | 4.3 | 1.4 |
| 117.7 to 120.3 | 0.1 | 1.0 | 1.9 | 3.5 | 4.4 | 1.5 |
| 120.3 to 122.9 | 0.2 | 1.2 | 2.5 | 5.4 | 7.7 | 2.3 |
| 122.9 to 125.5 | 0.2 | 1.6 | 2.6 | 5.7 | 8.1 | 2.5 |
| 125.5 to 128.2 | 0.6 | 1.9 | 4.6 | 9.8 | 12.1 | 3.9 |
| 128.2 to 130.8 | 0.2 | 0.4 | 1.0 | 2.4 | 3.2 | 0.9 |
| 133.4 to 136.0 | 0.1 | 0.9 | 1.8 | 3.5 | 4.5 | 1.3 |
| 136.0 to 138.6 | 0.4 | 2.4 | 4.5 | 10.4 | 12.6 | 3.7 |
| 138.6 to 141.2 | 0.3 | 1.6 | 2.8 | 6.5 | 8.1 | 2.4 |
| 141.2 to 143.9 | 0.4 | 2.1 | 3.7 | 10.0 | 11.4 | 3.3 |
| 143.9 to 146.5 | 0.0 | 0.0 | 0.0 | 0.0 | 0.0 | 0.0 |
| 154.3 to 156.9 | 0.1 | 1.6 | 1.8 | 5.5 | 5.9 | 1.8 |
| 156.9 to 159.5 | 0.2 | 3.3 | 4.0 | 11.5 | 12.4 | 3.9 |
| 159.5 to 162.2 | 0.1 | 1.4 | 1.7 | 5.6 | 5.0 | 1.7 |
| 162.2 to 164.8 | 0.0 | 0.5 | 0.7 | 2.0 | 2.0 | 0.7 |
| 164.8 to 167.4 | 0.0 | 0.1 | 0.1 | 0.3 | 0.3 | 0.1 |

These are the peaks of the mean spectrum at 20 K. A peak is a bin, 1.31 meV wide, that stands over three combined standard errors above the dip between it and any higher one. The search starts after the first bin that lies wholly above 0.1 THz, and at most the ten highest are listed.

| Energy (meV) | THz | S (fm² per meV and atom) | Standard error of S over ten batches of directions |
| --- | --- | --- | --- |
| 4.6 | 1.11 | 0.2906 | ±0.0042 |
| 8.5 | 2.06 | 0.2268 | ±0.0026 |
| 20.3 | 4.90 | 0.0859 | ±0.0010 |
| 28.1 | 6.80 | 0.0385 | ±0.0013 |
| 36.0 | 8.70 | 0.0425 | ±0.0013 |
| 39.9 | 9.64 | 0.0390 | ±0.0012 |
| 53.0 | 12.81 | 0.0172 | ±0.0008 |
| 60.8 | 14.70 | 0.0251 | ±0.0003 |
| 68.7 | 16.60 | 0.0177 | ±0.0008 |
| 75.2 | 18.18 | 0.0237 | ±0.0008 |

## Limits

As a test, six supercells were drawn from the harmonic phonons' own distribution of displacements, with zero-point motion. This is the rms force that the harmonic constants miss in them, as a share of the whole, at the first of 100, 300 and 600 K where it passes 40%. The test's supercell is smaller than the phonons', and has harmonic constants of its own. A large share need not shift an element's mean frequency much.

| T (K) | All atoms of ordering F1-1250 | K | Tl | Rb | P | O |
| --- | --- | --- | --- | --- | --- | --- |
| 300 | 24% | 46% | 41% | 37% | 21% | 26% |

| T (K) | All atoms of ordering F1-287 | Tl | K | Rb | P | O |
| --- | --- | --- | --- | --- | --- | --- |
| 300 | 24% | 42% | 45% | 31% | 22% | 26% |

| T (K) | All atoms of ordering F1-2576 | Rb | Tl | K | P | O |
| --- | --- | --- | --- | --- | --- | --- |
| 300 | 25% | 39% | 40% | 47% | 22% | 27% |

| T (K) | All atoms of ordering F1-1 | O | P | K | Rb | Tl |
| --- | --- | --- | --- | --- | --- | --- |
| 300 | 24% | 26% | 22% | 40% | 34% | 45% |

The bars cover the sampling alone. Incoherent scattering, absorption, scattering by several phonons and the modes' widths are left out, as is which Q and E an instrument can reach. With the force constants interpolated between the supercell's own wave vectors, ordering F1-1250 has imaginary modes down to 0.15i THz, which are left out of any sum that meets them. At q = (0, 0, 1/8) in the conventional cell's reciprocal axes, interpolation gives 0.15i THz, and a supercell that holds that wave vector gives 0.19 THz. So that mode is an artefact of the interpolation. With the force constants interpolated between the supercell's own wave vectors, ordering F1-287 has imaginary modes down to 0.09i THz, which are left out of any sum that meets them. At q = (−1/15, −1/15, 1/15) in the conventional cell's reciprocal axes, interpolation gives 0.09i THz, and a supercell that holds that wave vector gives 0.17 THz. So that mode is an artefact of the interpolation. With the force constants interpolated between the supercell's own wave vectors, ordering F1-2576 has imaginary modes down to 0.11i THz, which are left out of any sum that meets them. At q = (−1/15, −1/15, 1/15) in the conventional cell's reciprocal axes, interpolation gives 0.11i THz, and a supercell that holds that wave vector gives 0.17 THz. So that mode is an artefact of the interpolation. With the force constants interpolated between the supercell's own wave vectors, ordering F1-1 has imaginary modes down to 0.21i THz, which are left out of any sum that meets them. At q = (−1/18, −1/18, 2/9) in the conventional cell's reciprocal axes, interpolation gives 0.21i THz, and a supercell that holds that wave vector gives 0.38 THz. So that mode is an artefact of the interpolation. For K in ordering F1-1250 46% of the rms force isn't harmonic at 300 K, so that element's motion is rough from there. For K in ordering F1-287 45% of the rms force isn't harmonic at 300 K, so that element's motion is rough from there. For K in ordering F1-2576 47% of the rms force isn't harmonic at 300 K, so that element's motion is rough from there. For Tl in ordering F1-1 45% of the rms force isn't harmonic at 300 K, so that element's motion is rough from there. No separate long-range electric term is added to the phonons, so the splitting of longitudinal from transverse optical modes is missing at Γ and rough near it.
